# The orderings of Cs16ScGaFeCoH28 on framework F3

The nominal charges in Cs16ScGaFeCoH28 are Cs +1, Sc +3, Ga +3, Fe +3, Co +3 and H -1. This lists ways in which its elements can be arranged on one framework, each relaxed, atoms and cell together. These energies come from a learned interatomic potential, not from DFT, and are for static structures at zero pressure.

Framework F3 was taken from state S13. In its cell of 48 atoms, Sc, Fe, Co and Ga share sites, which gives 24 arrangements. With the shared sites taken as alike it has space group P1, and 1 symmetry operations map the cell on itself. Symmetry leaves 24 distinct ones, and all were relaxed. In 2 the atoms left the framework as they relaxed.

The mean cell, in Å and degrees: a 10.420, b 10.364, c 11.769, α 64.0, β 80.9, γ 70.5
Its other atoms, in fractional coordinates:
Cs 0.169 0.734 0.889
Cs 0.825 0.528 0.854
Cs 0.327 0.607 0.626
Cs 0.140 0.253 0.646
Cs 0.525 0.309 0.469
Cs 0.971 0.807 0.354
Cs 0.201 0.435 0.242
Cs 0.239 0.236 0.988
Cs 0.651 0.234 0.866
Cs 0.457 0.915 0.857
Cs 0.912 0.045 0.609
Cs 0.598 0.827 0.580
Cs 0.345 0.795 0.220
Cs 0.556 0.095 0.229
Cs 0.891 0.254 0.215
Cs 0.794 0.768 0.067
H 0.820 0.383 0.437
H 0.870 0.529 0.577
H 0.976 0.212 0.921
H 0.054 0.824 0.094
H 0.854 0.032 0.088
H 0.720 0.697 0.364
H 0.616 0.596 0.044
H 0.393 0.267 0.732
H 0.136 0.918 0.459
H 0.942 0.005 0.887
H 0.501 0.413 0.197
H 0.745 0.860 0.773
H 0.021 0.503 0.026
H 0.235 0.540 0.438
H 0.248 0.113 0.276
H 0.255 0.933 0.620
H 0.651 0.362 0.040
H 0.379 0.643 0.052
H 0.513 0.597 0.866
H 0.110 0.176 0.438
H 0.074 0.031 0.125
H 0.387 0.875 0.428
H 0.364 0.119 0.449
H 0.405 0.411 0.025
H 0.166 0.003 0.932
H 0.622 0.496 0.580
H 0.516 0.994 0.045
H 0.748 0.046 0.425
The shared sites:
1 0.249 0.022 0.443
2 0.511 0.503 0.038
3 0.008 0.020 0.006
4 0.761 0.524 0.486

Each line gives the elements on the shared sites in that order, the space group before relaxing if it isn't P1, the number of arrangements that symmetry makes the same as this one, the relaxed volume in Å³/atom, and the energy in meV per atom above the lowest state of Cs16ScGaFeCoH28 that the search found. 

Ga Co Fe Sc, ×1, 22.17, +57.3
Fe Sc Co Ga, ×1, 22.48, +5.9
Co Sc Fe Ga, ×1, 22.48, +5.9
Ga Fe Co Sc, ×1, 22.16, +57.4
Fe Co Sc Ga, ×1, 22.59, +5.3
Co Fe Sc Ga, ×1, 22.60, +5.6
Sc Ga Co Fe, ×1, 22.67, +47.6
Sc Co Ga Fe, ×1, 22.36, +45.2
Fe Ga Sc Co, ×1, 22.85, +51.5
Ga Sc Co Fe, ×1, 22.55, +49.3
Ga Co Sc Fe, ×1, 22.68, +45.7
Fe Sc Ga Co, ×1, 22.54, +54.6
Fe Ga Co Sc, ×1, 22.46, +18.0, left the framework
Co Fe Ga Sc, ×1, 22.16, +60.3
Sc Co Fe Ga, ×1, 22.30, +2.0
Fe Co Ga Sc, ×1, 22.13, +60.6
Sc Fe Co Ga, ×1, 22.29, +1.8
Co Ga Fe Sc, ×1, 22.48, +17.5, left the framework
Sc Fe Ga Co, ×1, 22.54, +52.3
Co Ga Sc Fe, ×1, 22.84, +44.1
Ga Sc Fe Co, ×1, 22.56, +55.3
Ga Fe Sc Co, ×1, 22.66, +53.3
Sc Ga Fe Co, ×1, 22.66, +54.2
Co Sc Ga Fe, ×1, 22.57, +48.1

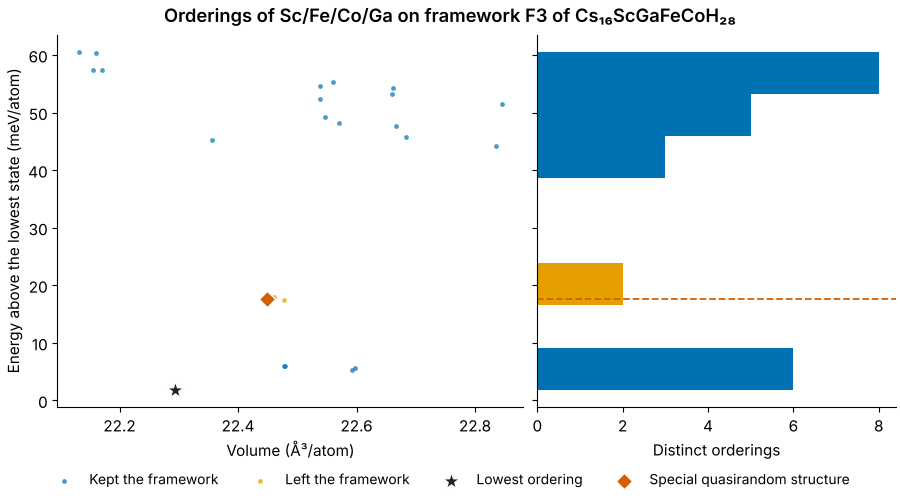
The 24 distinct orderings of Sc/Fe/Co/Ga in the 48-atom cell of framework F3 lie from +1.8 to +60.6 meV/atom once relaxed. The special quasirandom structure lies at +17.6. The mean over all arrangements is +37.5. In 2 the atoms left the framework.
